# Compression and biaxial strain: CeTm3Ga2, polymorph F1 (part 2 of 2)

Calculated with VASP (r²SCAN+rVV10).

CeTm3Ga2 is treated as an alloy, with no charges.

## Compression and biaxial strain of CeTm3Ga2, polymorph F1

Together, the points are:

| pressure (GPa) | volume (Å³/atom) | energy (meV/atom) | a, b, c (Å) | space group | Ce–Ce (Å) | Ce–Ga (Å) | Ce–Tm (Å) | Ga–Tm (Å) | Tm–Tm (Å) |
| --- | --- | --- | --- | --- | --- | --- | --- | --- | --- |
| -0.707 | 25.586 | 0.61 | 9.4369, 4.8514, 13.4382 | P21/m | 3.3535 | 3.3566 | 3.6507 | 3.0853 | 3.4232 |
| 0.000 | 25.289 | 0.00 | 9.4093, 4.8347, 13.3671 | P21/m | 3.3380 | 3.3420 | 3.6362 | 3.0746 | 3.4098 |
| 0.747 | 24.977 | 0.74 | 9.3800, 4.8204, 13.2837 | P21/m | 3.3232 | 3.3266 | 3.6190 | 3.0642 | 3.3960 |
| 1.508 | 24.684 | 2.82 | 9.3532, 4.8050, 13.2083 | P21/m | 3.3078 | 3.3117 | 3.6041 | 3.0542 | 3.3828 |
| 2.998 | 24.127 | 10.76 | 9.3011, 4.7798, 13.0523 | P21/m | 3.2795 | 3.2845 | 3.5738 | 3.0352 | 3.3575 |
| 3.997 | 23.811 | 17.72 | 9.2661, 4.7647, 12.9713 | P21/m | 3.2652 | 3.2696 | 3.5563 | 3.0235 | 3.3426 |

By 4.00 GPa the crystal's lengths have changed by -1.99% on average, and its mean bond lengths by -2.18% for Ce–Ce, -2.16% for Ce–Ga, -2.20% for Ce–Tm, -1.66% for Ga–Tm and -1.97% for Tm–Tm. The columns of bonds follow the same pairs of atoms at every pressure, those that at rest are within 1.2 times an atom's nearest distance and under 1 Å longer than the sum of the covalent radii.

The Birch–Murnaghan equation of third order is P = (3K/2)(x⁷ − x⁵)[1 + (3/4)(K′ − 4)(x² − 1)], with x = (V₀/V)^(1/3). With V₀ held at 25.289 Å³/atom, a fit to 6 points gives K = 59.4 ± 1.2 GPa and K′ = 3.52 ± 0.76, where the error bars are the standard errors of the fit. It returns the pressures -0.680 0.000 0.752 1.500 3.036 3.975 GPa, and misses none by more than 0.037. The same equation fitted to the energies, with V₀ free, gives V₀ = 25.293 Å³/atom, K = 59.5 GPa and K′ = 3.74. A single crystal under pressure has the same stress everywhere, so K should equal Reuss's bound from the elastic tensor, which is 59.4 GPa.

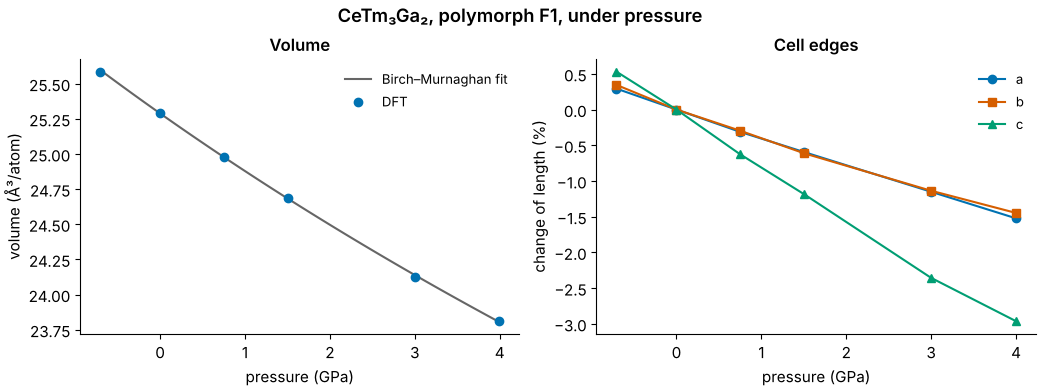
The volume of polymorph F1 against pressure (left), and the change in its cell's edges (right). That is the conventional P21/m cell of these runs, whose a, b and c at rest are 9.41, 4.83 and 13.37 Å. At 4.00 GPa the volume is 5.8% smaller than at rest.

### As a strained film

The (0 0 1) planes are the lattice's most widely spaced, with the normal (0.01, 0.00, 1.00), and are the one orientation tried for a film. That plane is stretched or squeezed equally in all directions, as a substrate would hold it, with a positive misfit for a stretch, while the atoms, the thickness and the tilt of the cell's third axis relax. The cell is bulk crystal, with no surface or interface.

At a misfit of -3.0% the points were:

```
point 1
DAV:  33    -0.634308618708E+03   -0.10045E-05   -0.57314E-07  7616   0.334E-03
   1 F= -.63430862E+03 E0= -.63430862E+03  d E =0.000000E+00
  in kB      12.21738    22.03906    -7.83378     0.00000     0.00000     1.14372
  largest force 1599.4 meV/Å
point 2
DAV:  14    -0.634651061530E+03   -0.10345E-06   -0.54881E-07  8064   0.350E-03
   1 F= -.63465106E+03 E0= -.63465106E+03  d E =0.000000E+00
  in kB      14.89545    20.62467    -7.63895     0.00000     0.00000    -0.28844
  largest force 589.5 meV/Å
point 3
DAV:  19    -0.634771619650E+03   -0.69987E-06   -0.13905E-06  8752   0.672E-03
   1 F= -.63477162E+03 E0= -.63477162E+03  d E =0.000000E+00
  in kB      22.18071    29.39065     1.60397     0.00000     0.00000     1.91478
  largest force 208.2 meV/Å
point 4
DAV:  12    -0.634787785664E+03   -0.48140E-06   -0.10271E-05 15936   0.161E-02
   1 F= -.63478779E+03 E0= -.63478779E+03  d E =0.000000E+00
  in kB      23.28465    30.15739     1.56648     0.00000     0.00000    -2.32502
  largest force 196.0 meV/Å
point 5
DAV:  13    -0.634822144741E+03   -0.80638E-06   -0.17418E-06  8808   0.680E-03
   1 F= -.63482214E+03 E0= -.63482214E+03  d E =0.000000E+00
  in kB      19.69467    29.60657    -3.06296     0.00000     0.00000    -0.28028
  largest force 98.2 meV/Å
point 6
DAV:  14    -0.634834759876E+03   -0.17616E-06   -0.91664E-07  8168   0.571E-03
   1 F= -.63483476E+03 E0= -.63483476E+03  d E =0.000000E+00
  in kB      23.37353    32.09084    -0.93109     0.00000     0.00000    -0.03140
  largest force 75.5 meV/Å
point 7
DAV:  10    -0.634837487903E+03   -0.75584E-06   -0.90381E-06 13360   0.144E-02
   1 F= -.63483749E+03 E0= -.63483749E+03  d E =0.000000E+00
  in kB      23.13076    30.70166    -2.16863     0.00000     0.00000    -0.47735
  largest force 29.6 meV/Å
point 8
DAV:  11    -0.634838632323E+03    0.89706E-06   -0.68752E-07  8024   0.472E-03
   1 F= -.63483863E+03 E0= -.63483863E+03  d E =0.000000E+00
  in kB      23.09753    30.98632    -1.73192     0.00000     0.00000    -0.02225
  largest force 25.8 meV/Å
point 9
DAV:  10    -0.634838933885E+03   -0.22075E-06   -0.90928E-07  7984   0.503E-03
   1 F= -.63483893E+03 E0= -.63483893E+03  d E =0.000000E+00
  in kB      23.87304    31.38234    -1.44154     0.00000     0.00000    -0.23160
  largest force 12.7 meV/Å
```

The last point's cell, positions and forces are:

```
  volume of cell :      592.88
      direct lattice vectors                 reciprocal lattice vectors
     0.000000000 -4.689641800 -0.000000000     0.000000000 -0.213235902  0.000000000
    -9.127212999 -0.000000000 -0.010038126    -0.109557289  0.000000000 -0.004711161
     0.595602299  0.000000000-13.850635057     0.000079401  0.000000000 -0.072195441

 POSITION                                       TOTAL-FORCE (eV/Angst)
 -----------------------------------------------------------------------------------
     -0.39956     -3.51723    -12.03442        -0.008277      0.000000     -0.007920
     -3.35405     -3.51723     -8.66871        -0.002228      0.000000      0.000541
     -8.13205     -1.17241     -1.82625         0.008277     -0.000000      0.007920
     -5.17756     -1.17241     -5.19197         0.002228      0.000000     -0.000541
     -5.50384     -1.17241    -11.90775        -0.012634     -0.000000      0.000528
     -7.86333     -1.17241     -8.18866        -0.000954      0.000000     -0.000767
     -3.02777     -3.51723     -1.95292         0.012634      0.000000     -0.000528
     -0.66828     -3.51723     -5.67202         0.000954     -0.000000      0.000767
     -6.05102     -3.51723     -3.22143         0.002307     -0.000000     -0.003948
     -5.06726     -1.17241     -1.11538        -0.009810     -0.000000      0.005112
     -3.46435     -3.51723    -12.74530         0.009810     -0.000000     -0.005112
     -2.48059     -1.17241    -10.63924        -0.002307     -0.000000      0.003948
     -8.16568     -1.17241     -5.01495         0.001592     -0.000000     -0.002497
     -6.80926     -3.51723     -6.72247        -0.000886     -0.000000      0.002303
     -7.00322     -3.51723    -13.57766        -0.003422     -0.000000     -0.001576
     -0.36593     -3.51723     -8.84573        -0.001592     -0.000000      0.002497
     -3.54108     -3.51723     -5.62666        -0.004329      0.000000     -0.000874
     -1.72235     -1.17241     -7.13820         0.000886     -0.000000     -0.002303
     -2.46053     -1.17241     -3.64405         0.001094     -0.000000     -0.003527
     -0.30022     -3.51723     -2.76304         0.001349     -0.000000      0.002458
     -8.23139     -1.17241    -11.09764        -0.001349     -0.000000     -0.002458
     -6.07108     -3.51723    -10.21662        -0.001094     -0.000000      0.003527
     -1.52839     -1.17241     -0.28302         0.003422     -0.000000      0.001576
     -4.99053     -1.17241     -8.23402         0.004329     -0.000000      0.000874
 -----------------------------------------------------------------------------------
    total drift:                               -0.000000     -0.000000      0.000000
```

At a misfit of -1.5% the points were:

```
point 1
DAV:  26    -0.634618505032E+03    0.99439E-06   -0.15504E-07  7208   0.192E-03
   1 F= -.63461851E+03 E0= -.63461851E+03  d E =0.000000E+00
  in kB       1.58390     9.46377    -5.97183     0.00000     0.00000    -0.12032
  largest force 1418.8 meV/Å
point 2
DAV:  14    -0.634921759829E+03   -0.42232E-06   -0.54806E-07  8056   0.428E-03
   1 F= -.63492176E+03 E0= -.63492176E+03  d E =0.000000E+00
  in kB       3.36969     8.19185    -6.47438     0.00000     0.00000    -0.76724
  largest force 501.3 meV/Å
point 3
DAV:  30    -0.635031352229E+03    0.89190E-06   -0.13786E-07  7216   0.172E-03
   1 F= -.63503135E+03 E0= -.63503135E+03  d E =0.000000E+00
  in kB       9.21125    15.09550     1.52646     0.00000     0.00000     0.89288
  largest force 234.2 meV/Å
point 4
DAV:  11    -0.635068508300E+03   -0.17912E-06   -0.16441E-06 10608   0.539E-03
   1 F= -.63506851E+03 E0= -.63506851E+03  d E =0.000000E+00
  in kB       8.80489    14.48108    -0.48172     0.00000     0.00000     0.05852
  largest force 133.4 meV/Å
point 5
DAV:  11    -0.635077877600E+03   -0.72279E-06   -0.60854E-06 14568   0.653E-03
   1 F= -.63507788E+03 E0= -.63507788E+03  d E =0.000000E+00
  in kB      11.15195    13.17801    -3.07112     0.00000     0.00000    -0.36834
  largest force 161.4 meV/Å
point 6
DAV:  10    -0.635084417542E+03    0.49752E-06   -0.41151E-06 13152   0.701E-03
   1 F= -.63508442E+03 E0= -.63508442E+03  d E =0.000000E+00
  in kB      10.32569    13.24910    -1.69504     0.00000     0.00000    -0.29855
  largest force 36.0 meV/Å
point 7
DAV:   9    -0.635086021611E+03    0.11831E-05   -0.48258E-06 12592   0.122E-02
   1 F= -.63508602E+03 E0= -.63508602E+03  d E =0.000000E+00
  in kB      10.60348    13.54750    -1.15596     0.00000     0.00000     0.22453
  largest force 30.0 meV/Å
point 8
DAV:  10    -0.635086435450E+03   -0.80552E-07   -0.92627E-07  8304   0.553E-03
   1 F= -.63508644E+03 E0= -.63508644E+03  d E =0.000000E+00
  in kB      10.93978    13.29071    -1.53340     0.00000     0.00000    -0.02307
  largest force 21.4 meV/Å
point 9
DAV:   8    -0.635086503211E+03   -0.92714E-07   -0.17129E-06  9504   0.627E-03
   1 F= -.63508650E+03 E0= -.63508650E+03  d E =0.000000E+00
  in kB      11.04887    13.35336    -1.63269     0.00000     0.00000    -0.21383
  largest force 24.1 meV/Å
point 10
DAV:   7    -0.635086664963E+03   -0.11060E-05   -0.45374E-06 12032   0.949E-03
   1 F= -.63508666E+03 E0= -.63508666E+03  d E =0.000000E+00
  in kB      10.62832    13.07392    -1.73098     0.00000     0.00000    -0.07448
  largest force 5.3 meV/Å
```

The last point's cell, positions and forces are:

```
  volume of cell :      600.24
      direct lattice vectors                 reciprocal lattice vectors
     0.000000000 -4.762162100  0.000000000     0.000000000 -0.209988652  0.000000000
    -9.268021155 -0.000000000  0.015824516    -0.107906685 -0.000000000 -0.005146382
     0.648668480  0.000000000-13.600947222    -0.000125548 -0.000000000 -0.073530279

 POSITION                                       TOTAL-FORCE (eV/Angst)
 -----------------------------------------------------------------------------------
     -0.35638     -3.57162    -11.86648         0.000923      0.000000     -0.003055
     -3.34665     -3.57162     -8.56410        -0.003317      0.000000     -0.000578
     -8.26297     -1.19054     -1.71864        -0.000923      0.000000      0.003055
     -5.27270     -1.19054     -5.02103         0.003317     -0.000000      0.000578
     -5.52963     -1.19054    -11.64387         0.004929      0.000000     -0.001910
     -7.93537     -1.19054     -8.02432         0.001021     -0.000000     -0.000794
     -3.08972     -3.57162     -1.94125        -0.004929     -0.000000      0.001910
     -0.68398     -3.57162     -5.56081        -0.001021     -0.000000      0.000794
     -6.16469     -3.57162     -3.12999        -0.003790      0.000000      0.000054
     -5.10482     -1.19054     -1.12653         0.002855     -0.000000     -0.002211
     -3.51453     -3.57162    -12.45860        -0.002855     -0.000000      0.002211
     -2.45466     -1.19054    -10.45514         0.003790     -0.000000     -0.000054
     -8.30143     -1.19054     -4.86733         0.000671     -0.000000      0.000665
     -6.93259     -3.57162     -6.54812         0.000498     -0.000000      0.000489
     -7.03848     -3.57162    -13.31728         0.002161     -0.000000      0.002556
     -0.31792     -3.57162     -8.71779        -0.000671      0.000000     -0.000665
     -3.60270     -3.57162     -5.55600         0.001271      0.000000      0.000157
     -1.68676     -1.19054     -7.03700        -0.000498      0.000000     -0.000489
     -2.47947     -1.19054     -3.60886        -0.000965     -0.000000      0.002909
     -0.32490     -3.57162     -2.65676        -0.000447      0.000000     -0.001339
     -8.29445     -1.19054    -10.92836         0.000447      0.000000      0.001339
     -6.13988     -3.57162     -9.97626         0.000965     -0.000000     -0.002909
     -1.58087     -1.19054     -0.26785        -0.002161     -0.000000     -0.002556
     -5.01665     -1.19054     -8.02912        -0.001271     -0.000000     -0.000157
 -----------------------------------------------------------------------------------
    total drift:                               -0.000000     -0.000000      0.000000
```

At a misfit of +1.5% the points were:

```
point 1
DAV:  34    -0.635077095572E+03   -0.53587E-07   -0.81008E-08  7148   0.149E-03
   1 F= -.63507710E+03 E0= -.63507710E+03  d E =0.000000E+00
  in kB     -15.69390   -14.47564     0.31935     0.00000     0.00000    -1.06318
  largest force 55.9 meV/Å
point 2
DAV:  15    -0.635078625163E+03    0.97115E-06   -0.10027E-06  8096   0.621E-03
   1 F= -.63507863E+03 E0= -.63507863E+03  d E =0.000000E+00
  in kB     -17.35281   -16.28902    -2.44600     0.00000     0.00000     0.58844
  largest force 113.5 meV/Å
point 3
DAV:  14    -0.635078331507E+03    0.26428E-06   -0.58478E-07  8000   0.373E-03
   1 F= -.63507833E+03 E0= -.63507833E+03  d E =0.000000E+00
  in kB     -16.87951   -15.89663    -2.54102     0.00000     0.00000     0.80765
  largest force 120.0 meV/Å
point 4
DAV:  10    -0.635082687251E+03   -0.76921E-06   -0.24345E-06 11000   0.812E-03
   1 F= -.63508269E+03 E0= -.63508269E+03  d E =0.000000E+00
  in kB     -17.08984   -16.01756    -2.04910     0.00000     0.00000     0.26762
  largest force 52.1 meV/Å
point 5
DAV:  12    -0.635084448382E+03   -0.48082E-06   -0.76626E-07  8000   0.509E-03
   1 F= -.63508445E+03 E0= -.63508445E+03  d E =0.000000E+00
  in kB     -16.14238   -15.30299    -1.47619     0.00000     0.00000     0.08645
  largest force 29.7 meV/Å
point 6
DAV:   8    -0.635084724170E+03   -0.32545E-06   -0.11036E-06  8736   0.467E-03
   1 F= -.63508472E+03 E0= -.63508472E+03  d E =0.000000E+00
  in kB     -16.73717   -15.82522    -1.82079     0.00000     0.00000     0.12788
  largest force 8.7 meV/Å
point 7
DAV:   7    -0.635084718890E+03    0.91208E-06   -0.87727E-07  8056   0.479E-03
   1 F= -.63508472E+03 E0= -.63508472E+03  d E =0.000000E+00
  in kB     -15.43763   -14.56255    -0.60558     0.00000     0.00000     0.12847
  largest force 5.9 meV/Å
point 8
DAV:   6    -0.635084688167E+03   -0.95877E-06   -0.50275E-06 13016   0.861E-03
   1 F= -.63508469E+03 E0= -.63508469E+03  d E =0.000000E+00
  in kB     -16.94109   -16.07692    -1.96135     0.00000     0.00000     0.13892
  largest force 5.8 meV/Å
point 9
DAV:   7    -0.635084735597E+03    0.21066E-06   -0.15489E-06  7944   0.729E-03
   1 F= -.63508474E+03 E0= -.63508474E+03  d E =0.000000E+00
  in kB     -16.18326   -15.37777    -1.38739     0.00000     0.00000     0.13900
  largest force 5.2 meV/Å
```

The last point's cell, positions and forces are:

```
  volume of cell :      614.73
      direct lattice vectors                 reciprocal lattice vectors
    -0.000000000 -4.907202500  0.000000000     0.000000000 -0.203782094  0.000000000
    -9.550030795  0.000000000  0.095086114    -0.104774215  0.000000000 -0.006278277
     0.786480258 -0.000000000-13.125073686    -0.000759049  0.000000000 -0.076235532

 POSITION                                       TOTAL-FORCE (eV/Angst)
 -----------------------------------------------------------------------------------
     -0.21389     -3.68040    -11.61049        -0.001225     -0.000000      0.005104
     -3.25418     -3.68040     -8.32252        -0.002005      0.000000     -0.001074
     -8.54966     -1.22680     -1.41949         0.001225      0.000000     -0.005104
     -5.50937     -1.22680     -4.70747         0.002005     -0.000000      0.001074
     -5.47003     -1.22680    -11.06096        -0.000862      0.000000     -0.001611
     -8.11706     -1.22680     -7.71808        -0.001094     -0.000000     -0.000973
     -3.29352     -3.68040     -1.96903         0.000862     -0.000000      0.001611
     -0.64649     -3.68040     -5.31191         0.001094      0.000000      0.000973
     -6.40717     -3.68040     -2.95532         0.001227      0.000000      0.002138
     -5.27556     -1.22680     -1.06926         0.000834      0.000000      0.001296
     -3.48799     -3.68040    -11.96072        -0.000834      0.000000     -0.001296
     -2.35638     -1.22680    -10.07467        -0.001227      0.000000     -0.002138
     -8.57212     -1.22680     -4.49091         0.000188      0.000000      0.000387
     -7.17565     -3.68040     -6.24403         0.000133      0.000000     -0.000963
     -7.05184     -3.68040    -12.79662         0.001063     -0.000000      0.000079
     -0.19143     -3.68040     -8.53908        -0.000188      0.000000     -0.000387
     -3.71918     -3.68040     -5.39678         0.000678      0.000000     -0.000488
     -1.58790     -1.22680     -6.78596        -0.000133      0.000000      0.000963
     -2.56296     -1.22680     -3.53018        -0.000365      0.000000      0.000388
     -0.45568     -3.68040     -2.37676        -0.000256      0.000000      0.000441
     -8.30787     -1.22680    -10.65323         0.000256      0.000000     -0.000441
     -6.20059     -3.68040     -9.49981         0.000365      0.000000     -0.000388
     -1.71171     -1.22680     -0.23336        -0.001063      0.000000     -0.000079
     -5.04437     -1.22680     -7.63320        -0.000678      0.000000      0.000488
 -----------------------------------------------------------------------------------
    total drift:                               -0.000000     -0.000000      0.000000
```

At a misfit of +3.0% the points were:

```
point 1
DAV:  26    -0.634825601312E+03    0.83452E-06   -0.16330E-07  7584   0.191E-03
   1 F= -.63482560E+03 E0= -.63482560E+03  d E =0.000000E+00
  in kB     -28.75232   -26.81613     2.04218     0.00000     0.00000    -1.49828
  largest force 94.7 meV/Å
point 2
DAV:  15    -0.634835837155E+03    0.35884E-06   -0.15748E-06  9248   0.728E-03
   1 F= -.63483584E+03 E0= -.63483584E+03  d E =0.000000E+00
  in kB     -33.27370   -30.63620    -4.29925     0.00000     0.00000     1.00891
  largest force 59.5 meV/Å
point 3
DAV:  15    -0.634839974910E+03   -0.11623E-07   -0.81064E-07  7944   0.510E-03
   1 F= -.63483997E+03 E0= -.63483997E+03  d E =0.000000E+00
  in kB     -31.23223   -28.82995    -2.13036     0.00000     0.00000     0.29900
  largest force 33.0 meV/Å
point 4
DAV:  10    -0.634840201853E+03   -0.13295E-06   -0.76962E-07  8120   0.469E-03
   1 F= -.63484020E+03 E0= -.63484020E+03  d E =0.000000E+00
  in kB     -30.89323   -28.69871    -0.86828     0.00000     0.00000     0.16430
  largest force 42.5 meV/Å
point 5
DAV:  10    -0.634840666085E+03   -0.15881E-06   -0.63871E-07  8088   0.457E-03
   1 F= -.63484067E+03 E0= -.63484067E+03  d E =0.000000E+00
  in kB     -31.10704   -28.84336    -1.15705     0.00000     0.00000     0.29321
  largest force 22.2 meV/Å
point 6
DAV:  10    -0.634840816061E+03   -0.88865E-06   -0.67229E-07  8024   0.432E-03
   1 F= -.63484082E+03 E0= -.63484082E+03  d E =0.000000E+00
  in kB     -31.14295   -28.86661    -1.74458     0.00000     0.00000     0.35917
  largest force 16.3 meV/Å
point 7
DAV:   7    -0.634840953707E+03    0.57686E-06   -0.21751E-06  9168   0.809E-03
   1 F= -.63484095E+03 E0= -.63484095E+03  d E =0.000000E+00
  in kB     -31.00094   -28.72268    -1.33525     0.00000     0.00000     0.28120
  largest force 3.0 meV/Å
```

The last point's cell, positions and forces are:

```
  volume of cell :      623.99
      direct lattice vectors                 reciprocal lattice vectors
     0.000000000 -4.979722800  0.000000000     0.000000000 -0.200814391  0.000000000
    -9.691059240 -0.000000000  0.115910072    -0.103266708 -0.000000000 -0.006589480
     0.825707750  0.000000000-12.940038484    -0.000925009 -0.000000000 -0.077338548

 POSITION                                       TOTAL-FORCE (eV/Angst)
 -----------------------------------------------------------------------------------
     -0.15683     -3.73479    -11.50605         0.000643     -0.000000      0.001678
     -3.24446     -3.73479     -8.22322         0.002991      0.000000     -0.000418
     -8.70853     -1.24493     -1.31808        -0.000643     -0.000000     -0.001678
     -5.62089     -1.24493     -4.60091        -0.002991     -0.000000      0.000418
     -5.48375     -1.24493    -10.84359        -0.000629     -0.000000     -0.000074
     -8.23824     -1.24493     -7.58107         0.000662     -0.000000      0.000666
     -3.38160     -3.73479     -1.98054         0.000629      0.000000      0.000074
     -0.62711     -3.73479     -5.24306        -0.000662     -0.000000     -0.000666
     -6.51674     -3.73479     -2.90765         0.000089      0.000000      0.002997
     -5.39076     -1.24493     -1.03396        -0.001525      0.000000     -0.001055
     -3.47459     -3.73479    -11.79017         0.001525      0.000000      0.001055
     -2.34861     -1.24493     -9.91647        -0.000089     -0.000000     -0.002997
     -8.71060     -1.24493     -4.35686         0.000112      0.000000     -0.000201
     -7.28879     -3.73479     -6.14245        -0.000743      0.000000      0.000557
     -7.10331     -3.73479    -12.61255        -0.000455     -0.000000      0.000083
     -0.15475     -3.73479     -8.46727        -0.000112      0.000000      0.000201
     -3.77039     -3.73479     -5.32391        -0.000490      0.000000      0.000074
     -1.57656     -1.24493     -6.68167         0.000743      0.000000     -0.000557
     -2.62645     -1.24493     -3.47908        -0.000011      0.000000      0.000794
     -0.51656     -3.73479     -2.29260        -0.000298      0.000000     -0.000056
     -8.34879     -1.24493    -10.53153         0.000298      0.000000      0.000056
     -6.23890     -3.73479     -9.34505         0.000011      0.000000     -0.000794
     -1.76204     -1.24493     -0.21157         0.000455      0.000000     -0.000083
     -5.09496     -1.24493     -7.50022         0.000490      0.000000     -0.000074
 -----------------------------------------------------------------------------------
    total drift:                               -0.000000     -0.000000      0.000000
```

The stress that the unstrained cell keeps does work on any strain, which would favour one sign. So the strain energy is the energy less V₀ σ₀:ε, where ε is the whole strain of the relaxed cell. Together, the points are:

| misfit (%) | energy (meV/atom) | strain energy (meV/atom) | from the elastic tensor (meV/atom) | mean tension in the plane (GPa) | strain along the normal (%) | space group |
| --- | --- | --- | --- | --- | --- | --- |
| -3.0 | 13.56 | 13.62 | 12.77 | -2.931 | 3.82 | P21/m |
| -1.5 | 3.24 | 3.27 | 3.19 | -1.351 | 1.93 | P21/m |
| 0.0 | 0.00 | 0.00 | 0.00 | 0.000 | 0.00 | P21/m |
| 1.5 | 3.32 | 3.31 | 3.19 | 1.416 | -1.69 | P21/m |
| 3.0 | 13.48 | 13.46 | 12.77 | 2.827 | -3.09 | P21/m |

The elastic tensor gives this plane a biaxial modulus M of 89.9 GPa, an energy of M e² per volume, and a strain along the normal of -1.26 e. The strain energies depart from that as the response stops being linear.

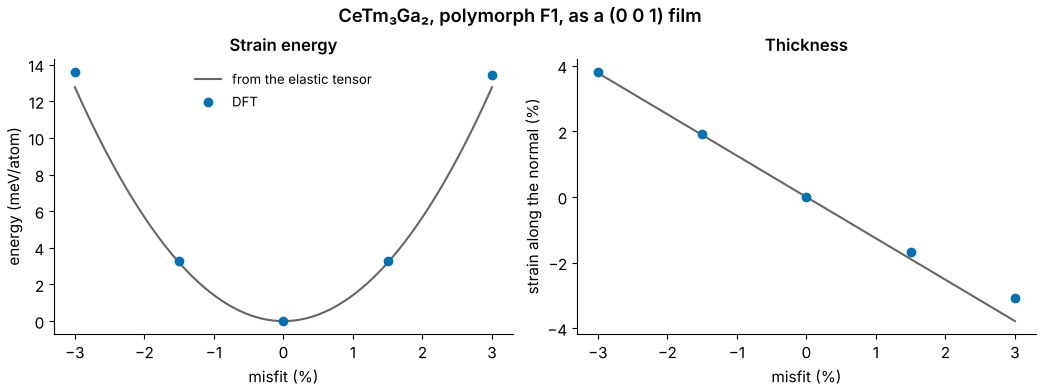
The strain energy of polymorph F1 when its (0 0 1) plane is stretched or squeezed equally in all directions (left), and its strain along the normal (right). The grey lines are what the elastic tensor predicts.

The 4f shell of Ce is in the core here, and was in the valence in the polymorph's first relaxation, and this cell is 3.5% larger in volume than that one. No error bar covers that change, and any gap of these cells has no 4f levels, so it isn't comparable with that relaxation's.

### How far to trust it

The error bars are those of the fits, and leave out the functional's error and the effect of temperature. These runs follow this polymorph alone, in its own cell and symmetry, so they would miss most transitions.
